# The statistical mechanics of Sn5PbCO4

The nominal charges in Sn5PbCO4 are Sn +2, Pb +2, C -4 and O -2. This works out the orderings within each of its polymorphs, which polymorph is lowest at each temperature, and whether it would split into other compounds. These energies come from a learned interatomic potential, not from DFT, and are for static structures at zero pressure. Heights are in meV per atom above the lowest state that the search found. A structure is given by its space group, its conventional cell in Å and degrees, and one atom of each site, with its Wyckoff position and fractional coordinates. Wave vectors and meshes refer to the primitive cell that was calculated, which isn't always the one printed. An atom's neighbours are those within 1.2 times the distance of its nearest, with each distance scaled by the two atoms' covalent radii, and any within the sum of those radii.

## Exchanges

The energy in eV to exchange two atoms and relax, from the cheapest to the dearest exchange tried:
In S1, in a cell of 44 atoms: C with O, 2.43 to 10.08; Sn with Pb, 0.08 to 0.55.
In S12, in a cell of 44 atoms: C with O, 2.33 to 10.32; Sn with Pb, 0.08 to 0.59.
In S47, in a cell of 44 atoms: C with O, 2.51 to 12.98; Sn with Pb, 0.04 to 0.53.

## Framework F1

Framework F1 was taken from state S1. In its cell of 44 atoms, Sn and Pb share sites, which gives 10626 arrangements. With the shared sites taken as alike it has space group P1, and 1 symmetry operations map the cell on itself. 2137 distinct ones were relaxed. A lattice cluster expansion proposed most of them, by importance sampling, but every energy is the potential's own.

At 300 K, kT = 0.02585 eV. For F1, the 10 largest terms g exp(−ΔE/kT), with ΔE in eV for the cell of 44 atoms above its lowest ordering, and g the number of arrangements that an ordering stands for:
1 × exp(−0.0000/0.02585) = 1
1 × exp(−0.0615/0.02585) = 0.09261
1 × exp(−0.0624/0.02585) = 0.08951
1 × exp(−0.0631/0.02585) = 0.08725
1 × exp(−0.0664/0.02585) = 0.07653
1 × exp(−0.0667/0.02585) = 0.07563
1 × exp(−0.0720/0.02585) = 0.06166
1 × exp(−0.0730/0.02585) = 0.05949
1 × exp(−0.0755/0.02585) = 0.05399
1 × exp(−0.0761/0.02585) = 0.05272
The other 2127 orderings add 0.5116.
Z = 2.161, so F = −kT ln Z = -0.0199 eV for the cell, or -0.45 meV/atom. The mean ΔE is 0.0489 eV, so S = ln Z + ⟨ΔE⟩/kT = 0.771 + 1.893 = 2.663 k for the cell, against ln 10626 = 9.271 k for a random arrangement.

At 900 K, kT = 0.07756 eV. For F1, the 10 largest terms g exp(−ΔE/kT), with ΔE in eV for the cell of 44 atoms above its lowest ordering, and g the number of arrangements that an ordering stands for:
1 × exp(−0.0000/0.07756) = 1
1 × exp(−0.0615/0.07756) = 0.4524
1 × exp(−0.0624/0.07756) = 0.4473
1 × exp(−0.0631/0.07756) = 0.4435
1 × exp(−0.0664/0.07756) = 0.4246
1 × exp(−0.0667/0.07756) = 0.4229
1 × exp(−0.0720/0.07756) = 0.3951
1 × exp(−0.0730/0.07756) = 0.3904
1 × exp(−0.0755/0.07756) = 0.378
1 × exp(−0.0761/0.07756) = 0.375
The other 2127 orderings add 33.08.
Z = 37.81, so F = −kT ln Z = -0.2817 eV for the cell, or -6.40 meV/atom. The mean ΔE is 0.2139 eV, so S = ln Z + ⟨ΔE⟩/kT = 3.633 + 2.758 = 6.391 k for the cell, against ln 10626 = 9.271 k for a random arrangement.

For F1 against temperature: the mean energy and the free energy of the arrangements (meV/atom above the lowest state, without vibrations), their entropy and heat capacity (k per atom), the lowest ordering's share, and the Warren–Cowley parameters of nearest shared sites (Sn-Pb), which are negative where unlike neighbours are commoner than by chance. Where the atoms' sizes differ much, that shell can miss the longer bonds, and since the parameters are normalised by the overall composition they can then pass their usual bounds. An ordering's symmetry copies count as arrangements here. A random arrangement's entropy is 0.211 k per atom.
100 K: E 0.0, F 0.0, S 0.001, C 0.006, lowest 100%, α -0.18
200 K: E +0.3, F -0.1, S 0.024, C 0.074, lowest 81%, α -0.20
300 K: E +1.1, F -0.5, S 0.061, C 0.098, lowest 46%, α -0.23
450 K: E +2.3, F -1.5, S 0.098, C 0.085, lowest 18%, α -0.26; 5.1% rests on samples worth 44 independent ones
600 K: E +3.3, F -2.9, S 0.121, C 0.070, lowest 8.3%, α -0.27; 12% rests on samples worth 80 independent ones
750 K: E +4.1, F -4.6, S 0.135, C 0.059, lowest 4.4%, α -0.28; 19% rests on samples worth 124 independent ones
900 K: E +4.9, F -6.4, S 0.145, C 0.053, lowest 2.6%, α -0.28; 25% rests on samples worth 171 independent ones
1050 K: E +5.5, F -8.3, S 0.153, C 0.049, lowest 1.7%, α -0.28; 30% rests on samples worth 219 independent ones
1200 K: E +6.1, F -10.4, S 0.159, C 0.047, lowest 1.2%, α -0.28; 35% rests on samples worth 266 independent ones
1500 K: E +7.3, F -14.6, S 0.170, C 0.043, lowest 0.7%, α -0.28; 44% rests on samples worth 350 independent ones
1800 K: E +8.4, F -19.1, S 0.177, C 0.039, lowest 0.4%, α -0.27; 50% rests on samples worth 417 independent ones

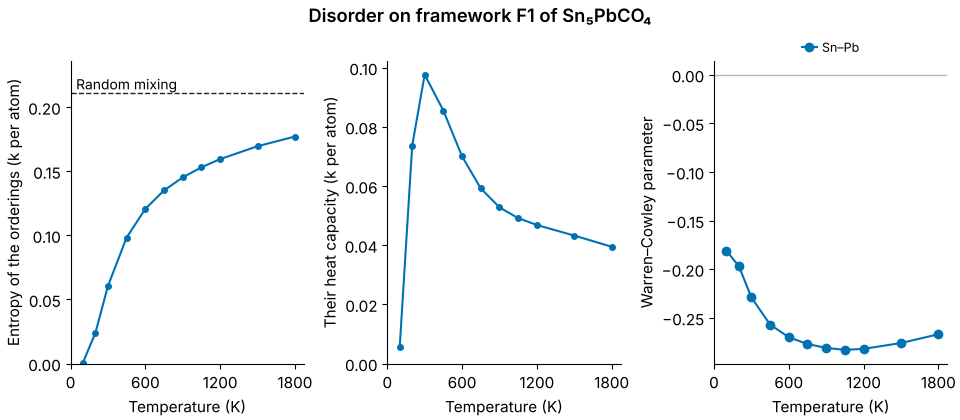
The orderings of framework F1 in equilibrium, without vibrations. Their entropy is 0.061 k per atom at 300 K and 0.145 at 900 K, against 0.211 for random mixing. A negative Warren–Cowley parameter means that unlike neighbours are commoner than by chance.

The lowest ordering of F1:
P1; a 7.484, b 8.702, c 14.710, α 81.6, β 76.5, γ 89.2
Sn 0.091 0.748 0.359
Sn 0.345 0.186 0.858
Sn 0.842 0.113 0.854
Sn 0.871 0.543 0.145
Sn 0.367 0.620 0.140
Sn 0.158 0.365 0.644
Sn 0.756 0.929 0.443
Sn 0.958 0.146 0.552
Sn 0.309 0.964 0.443
Sn 0.718 0.413 0.642
Sn 0.099 0.563 0.842
Sn 0.572 0.491 0.879
Sn 0.127 0.934 0.121
Sn 0.603 0.988 0.155
Sn 0.504 0.190 0.559
Sn 0.549 0.693 0.358
Sn 0.450 0.651 0.572
Sn 0.002 0.685 0.569
Sn 0.815 0.466 0.431
Sn 0.264 0.430 0.432
Pb 0.201 0.929 0.666
Pb 0.669 0.879 0.667
Pb 0.072 0.199 0.331
Pb 0.599 0.236 0.335
C 0.396 0.248 0.056
C 0.298 0.774 0.943
C 0.782 0.830 0.994
C 0.925 0.329 0.003
O 0.217 0.891 0.976
O 0.465 0.383 0.023
O 0.403 0.685 0.985
O 0.750 0.747 0.078
O 0.280 0.744 0.862
O 0.298 0.175 0.013
O 0.095 0.676 0.139
O 0.612 0.242 0.864
O 0.986 0.474 0.001
O 0.726 0.976 0.996
O 0.844 0.250 0.077
O 0.417 0.182 0.136
O 0.960 0.287 0.919
O 0.856 0.783 0.920
O 0.381 0.860 0.143
O 0.328 0.428 0.850
Sn has 0 or 3 O at 2.03–2.32 Å; Pb has 0 or 1 O at 3.27 Å; C–O contacts of 1.22–1.34 Å.
Volume 20.94 Å³/atom. Energy 0.0 meV/atom.

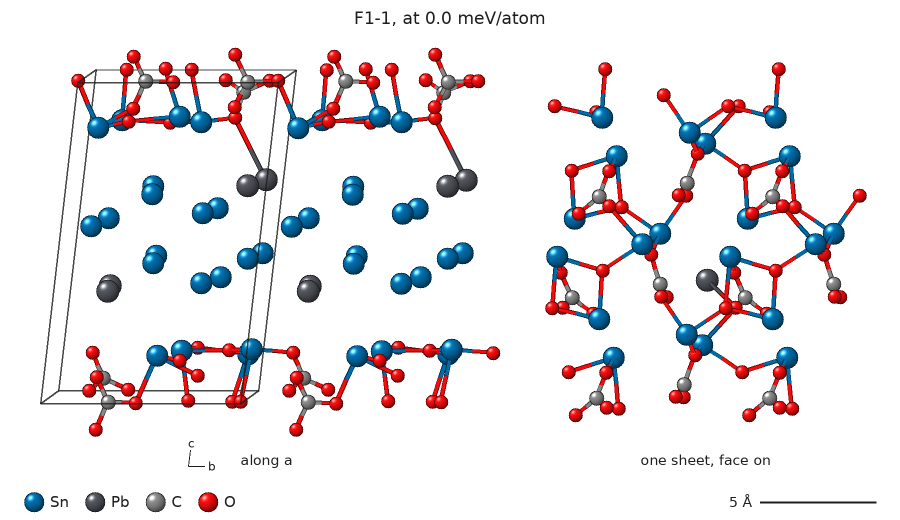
F1-1, at 0.0 meV/atom, seen along a (left) and as one sheet, face on (right), with its conventional cell outlined.

The special quasirandom structure of F1, relaxed:
P1; a 7.538, b 8.623, c 14.772, α 81.9, β 77.2, γ 88.9
Sn 0.349 0.185 0.855
Sn 0.840 0.109 0.854
Sn 0.871 0.541 0.145
Sn 0.360 0.618 0.138
Sn 0.159 0.360 0.644
Sn 0.745 0.930 0.443
Sn 0.956 0.139 0.555
Sn 0.658 0.895 0.658
Sn 0.306 0.972 0.443
Sn 0.049 0.197 0.343
Sn 0.717 0.413 0.643
Sn 0.596 0.236 0.344
Sn 0.092 0.560 0.843
Sn 0.568 0.497 0.876
Sn 0.604 0.984 0.156
Sn 0.506 0.198 0.558
Sn 0.543 0.686 0.360
Sn 0.452 0.654 0.572
Sn 0.812 0.463 0.434
Sn 0.258 0.423 0.432
Pb 0.217 0.940 0.671
Pb 0.090 0.752 0.351
Pb 0.123 0.958 0.123
Pb 0.000 0.697 0.572
C 0.410 0.248 0.051
C 0.284 0.773 0.942
C 0.779 0.831 0.995
C 0.938 0.326 0.002
O 0.207 0.892 0.975
O 0.493 0.377 0.018
O 0.386 0.680 0.985
O 0.756 0.752 0.079
O 0.268 0.744 0.861
O 0.307 0.182 0.008
O 0.088 0.673 0.147
O 0.615 0.244 0.856
O 0.988 0.474 0.001
O 0.721 0.979 0.996
O 0.880 0.240 0.077
O 0.422 0.180 0.133
O 0.959 0.285 0.919
O 0.845 0.781 0.921
O 0.384 0.856 0.147
O 0.324 0.427 0.849
Sn has 0 to 3 O at 2.02–3.77 Å (uncounted ones from 2.56, among them C); Pb has 0 to 4 O at 2.22–3.34 Å (uncounted ones from 3.03, among them C); C–O contacts of 1.23–1.34 Å.
Volume 21.07 Å³/atom. Energy +16.1 meV/atom.

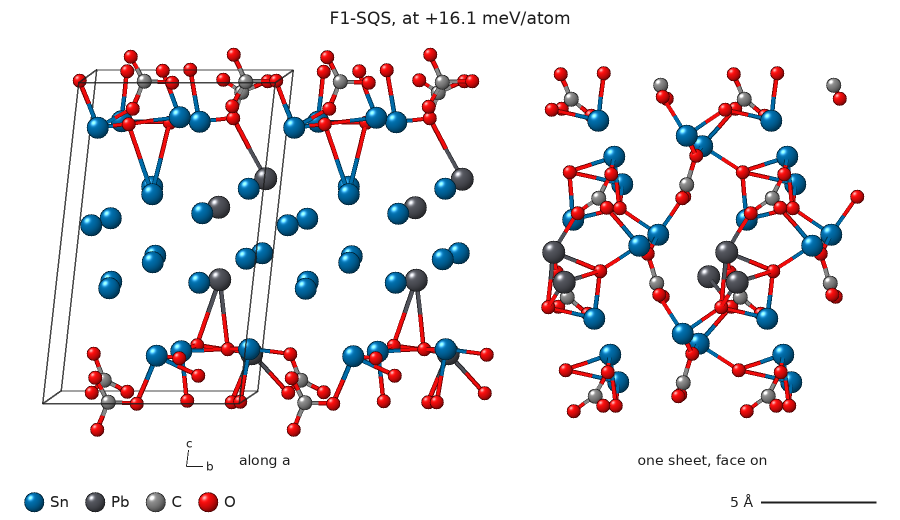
F1-SQS, at +16.1 meV/atom, seen along a (left) and as one sheet, face on (right), with its conventional cell outlined.

## Framework F2

Framework F2 was taken from state S12. In its cell of 44 atoms, Sn and Pb share sites, which gives 10626 arrangements. With the shared sites taken as alike it has space group P1, and 1 symmetry operations map the cell on itself. 1148 distinct ones were relaxed. A lattice cluster expansion proposed most of them, by importance sampling, but every energy is the potential's own.

At 300 K, kT = 0.02585 eV. For F2, the 10 largest terms g exp(−ΔE/kT), with ΔE in eV for the cell of 44 atoms above its lowest ordering, and g the number of arrangements that an ordering stands for:
1 × exp(−0.0000/0.02585) = 1
1 × exp(−0.0485/0.02585) = 0.153
1 × exp(−0.0528/0.02585) = 0.1297
1 × exp(−0.0578/0.02585) = 0.1068
1 × exp(−0.0583/0.02585) = 0.1049
1 × exp(−0.0593/0.02585) = 0.101
1 × exp(−0.0630/0.02585) = 0.0874
1 × exp(−0.0645/0.02585) = 0.08263
1 × exp(−0.0650/0.02585) = 0.08082
1 × exp(−0.0686/0.02585) = 0.07053
The other 1138 orderings add 0.7292.
Z = 2.646, so F = −kT ln Z = -0.0252 eV for the cell, or -0.57 meV/atom. The mean ΔE is 0.0522 eV, so S = ln Z + ⟨ΔE⟩/kT = 0.973 + 2.021 = 2.994 k for the cell, against ln 10626 = 9.271 k for a random arrangement.

At 900 K, kT = 0.07756 eV. For F2, the 10 largest terms g exp(−ΔE/kT), with ΔE in eV for the cell of 44 atoms above its lowest ordering, and g the number of arrangements that an ordering stands for:
1 × exp(−0.0000/0.07756) = 1
1 × exp(−0.0485/0.07756) = 0.5349
4.791 × exp(−0.1711/0.07756) = 0.5275
1 × exp(−0.0528/0.07756) = 0.5062
1 × exp(−0.0578/0.07756) = 0.4745
1 × exp(−0.0583/0.07756) = 0.4716
1 × exp(−0.0593/0.07756) = 0.4657
1 × exp(−0.0630/0.07756) = 0.4438
1.887 × exp(−0.1134/0.07756) = 0.4373
1 × exp(−0.0645/0.07756) = 0.4356
The other 1138 orderings add 38.62.
Z = 43.91, so F = −kT ln Z = -0.2933 eV for the cell, or -6.67 meV/atom. The mean ΔE is 0.2041 eV, so S = ln Z + ⟨ΔE⟩/kT = 3.782 + 2.631 = 6.413 k for the cell, against ln 10626 = 9.271 k for a random arrangement.

For F2 against temperature: the mean energy and the free energy of the arrangements (meV/atom above the lowest state, without vibrations), their entropy and heat capacity (k per atom), the lowest ordering's share, and the Warren–Cowley parameters of nearest shared sites (Sn-Pb), which are negative where unlike neighbours are commoner than by chance. Where the atoms' sizes differ much, that shell can miss the longer bonds, and since the parameters are normalised by the overall composition they can then pass their usual bounds. An ordering's symmetry copies count as arrangements here. A random arrangement's entropy is 0.211 k per atom.
100 K: E +2.8, F +2.8, S 0.002, C 0.012, lowest 99%, α -0.29
200 K: E +3.2, F +2.6, S 0.033, C 0.079, lowest 72%, α -0.29
300 K: E +3.9, F +2.2, S 0.068, C 0.090, lowest 38%, α -0.30; 3.5% rests on samples worth 11 independent ones
450 K: E +5.0, F +1.1, S 0.102, C 0.078, lowest 15%, α -0.30; 14% rests on samples worth 33 independent ones
600 K: E +6.0, F -0.4, S 0.123, C 0.064, lowest 6.8%, α -0.29; 25% rests on samples worth 65 independent ones
750 K: E +6.7, F -2.1, S 0.136, C 0.055, lowest 3.7%, α -0.29; 34% rests on samples worth 100 independent ones
900 K: E +7.4, F -3.9, S 0.146, C 0.050, lowest 2.3%, α -0.29; 42% rests on samples worth 132 independent ones
1050 K: E +8.0, F -5.8, S 0.153, C 0.047, lowest 1.5%, α -0.28; 48% rests on samples worth 163 independent ones
1200 K: E +8.6, F -7.9, S 0.159, C 0.046, lowest 1.1%, α -0.28; 53% rests on samples worth 191 independent ones
1500 K: E +9.8, F -12.1, S 0.169, C 0.044, lowest 0.6%, α -0.27; 60% rests on samples worth 237 independent ones
1800 K: E +10.9, F -16.6, S 0.177, C 0.041, lowest 0.4%, α -0.26; 66% rests on samples worth 268 independent ones

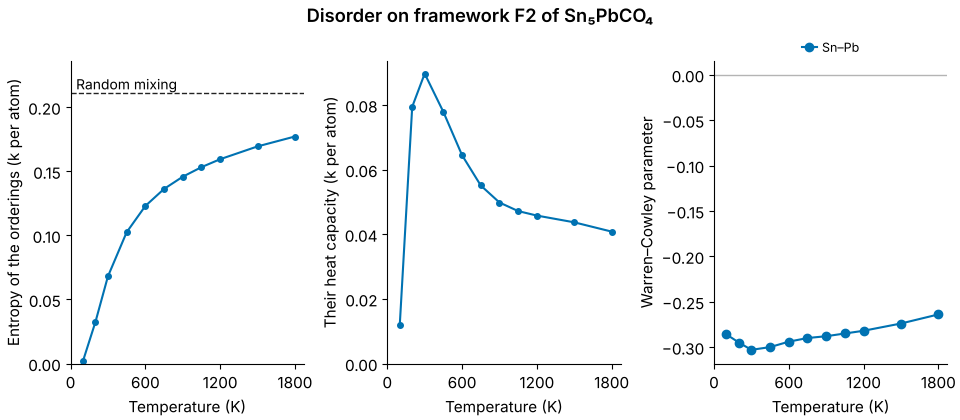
The orderings of framework F2 in equilibrium, without vibrations. Their entropy is 0.068 k per atom at 300 K and 0.146 at 900 K, against 0.211 for random mixing. A negative Warren–Cowley parameter means that unlike neighbours are commoner than by chance.

The lowest ordering of F2:
P1; a 7.577, b 8.597, c 14.620, α 97.2, β 102.1, γ 90.6
Sn 0.487 0.732 0.644
Sn 0.816 0.176 0.141
Sn 0.324 0.119 0.155
Sn 0.943 0.510 0.855
Sn 0.471 0.613 0.872
Sn 0.169 0.365 0.360
Sn 0.742 0.920 0.559
Sn 0.449 0.142 0.450
Sn 0.201 0.950 0.557
Sn 0.620 0.407 0.364
Sn 0.041 0.579 0.162
Sn 0.562 0.480 0.127
Sn 0.746 0.912 0.874
Sn 0.232 0.978 0.856
Sn 0.904 0.181 0.444
Sn 0.033 0.692 0.648
Sn 0.944 0.649 0.433
Sn 0.398 0.678 0.433
Sn 0.709 0.456 0.575
Sn 0.246 0.421 0.572
Pb 0.114 0.924 0.335
Pb 0.644 0.876 0.336
Pb 0.528 0.187 0.671
Pb 0.001 0.214 0.666
C 0.705 0.314 0.947
C 0.707 0.778 0.054
C 0.192 0.845 0.011
C 0.127 0.351 0.013
O 0.777 0.892 0.023
O 0.608 0.418 0.981
O 0.546 0.723 0.019
O 0.142 0.775 0.924
O 0.796 0.719 0.126
O 0.765 0.198 0.990
O 0.740 0.663 0.869
O 0.543 0.225 0.127
O 0.028 0.479 0.009
O 0.263 0.989 0.013
O 0.180 0.289 0.944
O 0.741 0.326 0.866
O 0.160 0.306 0.097
O 0.176 0.794 0.083
O 0.469 0.868 0.856
O 0.831 0.422 0.164
Sn has 0 to 3 O at 2.03–3.57 Å (uncounted ones from 2.53, among them C); Pb has 0 or 1 O at 3.06 Å; C–O contacts of 1.22–1.34 Å.
Volume 20.98 Å³/atom. Energy +2.8 meV/atom.

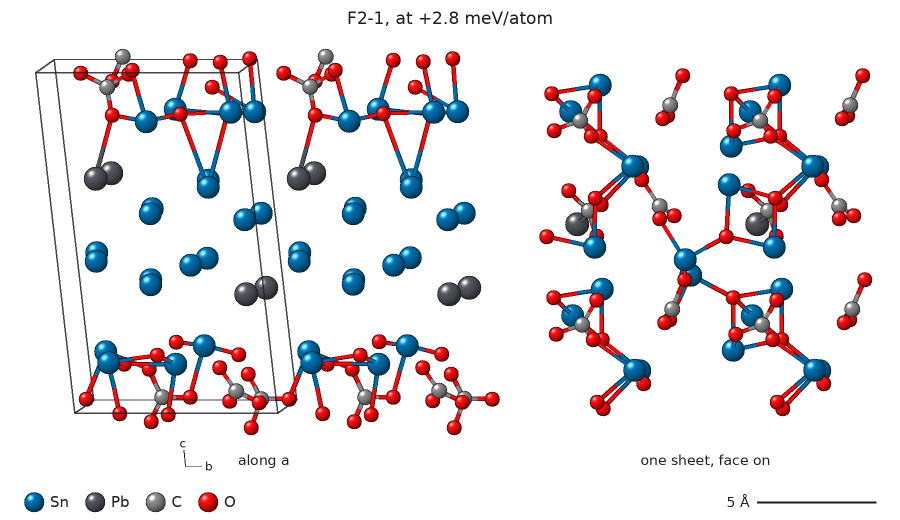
F2-1, at +2.8 meV/atom, seen along a (left) and as one sheet, face on (right), with its conventional cell outlined.

The special quasirandom structure of F2, relaxed:
P1; a 7.652, b 8.504, c 14.612, α 82.0, β 81.7, γ 88.5
Sn 0.831 0.094 0.353
Sn 0.569 0.316 0.650
Sn 0.173 0.825 0.136
Sn 0.660 0.882 0.153
Sn 0.500 0.387 0.873
Sn 0.332 0.091 0.570
Sn 0.562 0.832 0.453
Sn 0.406 0.151 0.354
Sn 0.782 0.034 0.569
Sn 0.509 0.766 0.665
Sn 0.064 0.832 0.661
Sn 0.974 0.409 0.160
Sn 0.438 0.519 0.119
Sn 0.246 0.086 0.866
Sn 0.749 0.005 0.859
Sn 0.003 0.279 0.650
Sn 0.063 0.314 0.441
Sn 0.627 0.366 0.444
Sn 0.281 0.550 0.574
Sn 0.837 0.599 0.569
Pb 0.009 0.489 0.850
Pb 0.871 0.645 0.351
Pb 0.347 0.580 0.356
Pb 0.122 0.871 0.441
C 0.261 0.686 0.944
C 0.292 0.215 0.050
C 0.805 0.147 0.009
C 0.850 0.642 0.020
O 0.223 0.104 0.016
O 0.366 0.579 0.979
O 0.445 0.271 0.016
O 0.849 0.213 0.923
O 0.211 0.271 0.122
O 0.197 0.799 0.989
O 0.244 0.335 0.858
O 0.444 0.777 0.123
O 0.955 0.517 0.016
O 0.727 0.006 0.012
O 0.783 0.701 0.951
O 0.223 0.680 0.863
O 0.825 0.692 0.101
O 0.829 0.198 0.080
O 0.517 0.126 0.853
O 0.174 0.573 0.163
Sn has 0 to 3 O at 2.03–3.66 Å (uncounted ones from 2.50, among them C); Pb has 0 to 3 O at 2.21–3.57 Å (uncounted ones from 2.69, among them C); C–O contacts of 1.22–1.34 Å.
Volume 21.18 Å³/atom. Energy +18.2 meV/atom.

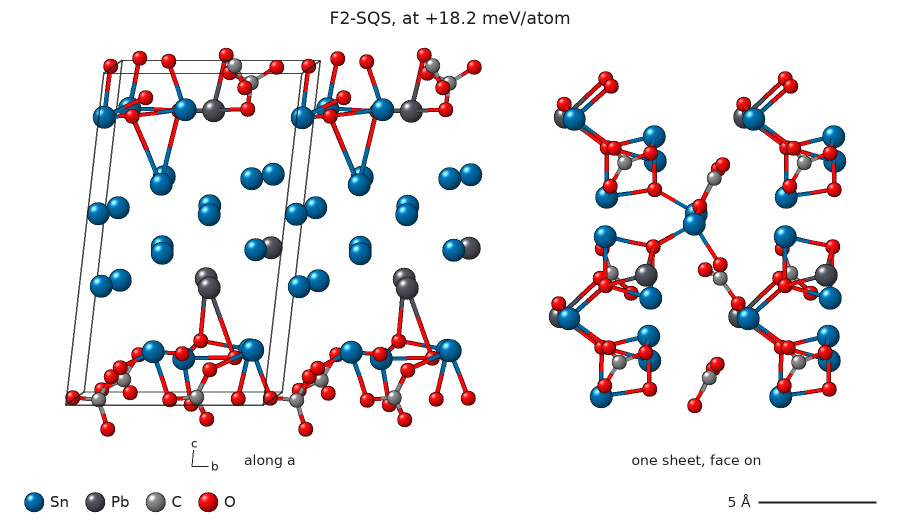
F2-SQS, at +18.2 meV/atom, seen along a (left) and as one sheet, face on (right), with its conventional cell outlined.

## Framework F3

Framework F3 was taken from state S47. In its cell of 44 atoms, Sn and Pb share sites, which gives 10626 arrangements. With the shared sites taken as alike it has space group P1, and 1 symmetry operations map the cell on itself. 1194 distinct ones were relaxed. A lattice cluster expansion proposed most of them, by importance sampling, but every energy is the potential's own.

At 300 K, kT = 0.02585 eV. For F3, the 10 largest terms g exp(−ΔE/kT), with ΔE in eV for the cell of 44 atoms above its lowest ordering, and g the number of arrangements that an ordering stands for:
1 × exp(−0.0000/0.02585) = 1
1 × exp(−0.0426/0.02585) = 0.1925
1 × exp(−0.0458/0.02585) = 0.1697
1 × exp(−0.0461/0.02585) = 0.168
1 × exp(−0.0524/0.02585) = 0.1317
1 × exp(−0.0552/0.02585) = 0.1183
1 × exp(−0.0593/0.02585) = 0.1008
1 × exp(−0.0671/0.02585) = 0.07448
1 × exp(−0.0764/0.02585) = 0.05201
1 × exp(−0.0765/0.02585) = 0.05192
The other 1184 orderings add 0.9642.
Z = 3.024, so F = −kT ln Z = -0.0286 eV for the cell, or -0.65 meV/atom. The mean ΔE is 0.0559 eV, so S = ln Z + ⟨ΔE⟩/kT = 1.107 + 2.162 = 3.269 k for the cell, against ln 10626 = 9.271 k for a random arrangement.

At 900 K, kT = 0.07756 eV. For F3, the 10 largest terms g exp(−ΔE/kT), with ΔE in eV for the cell of 44 atoms above its lowest ordering, and g the number of arrangements that an ordering stands for:
1 × exp(−0.0000/0.07756) = 1
1 × exp(−0.0426/0.07756) = 0.5774
1 × exp(−0.0458/0.07756) = 0.5537
1 × exp(−0.0461/0.07756) = 0.5518
4.948 × exp(−0.1708/0.07756) = 0.5473
1 × exp(−0.0524/0.07756) = 0.5088
1 × exp(−0.0552/0.07756) = 0.4909
1 × exp(−0.0593/0.07756) = 0.4654
1 × exp(−0.0671/0.07756) = 0.4207
1.981 × exp(−0.1234/0.07756) = 0.4035
The other 1184 orderings add 48.38.
Z = 53.89, so F = −kT ln Z = -0.3092 eV for the cell, or -7.03 meV/atom. The mean ΔE is 0.2048 eV, so S = ln Z + ⟨ΔE⟩/kT = 3.987 + 2.641 = 6.628 k for the cell, against ln 10626 = 9.271 k for a random arrangement.

For F3 against temperature: the mean energy and the free energy of the arrangements (meV/atom above the lowest state, without vibrations), their entropy and heat capacity (k per atom), the lowest ordering's share, and the Warren–Cowley parameters of nearest shared sites (Sn-Pb), which are negative where unlike neighbours are commoner than by chance. Where the atoms' sizes differ much, that shell can miss the longer bonds, and since the parameters are normalised by the overall composition they can then pass their usual bounds. An ordering's symmetry copies count as arrangements here. A random arrangement's entropy is 0.211 k per atom.
100 K: E +4.4, F +4.4, S 0.003, C 0.017, lowest 98%, α -0.15
200 K: E +4.9, F +4.3, S 0.037, C 0.083, lowest 66%, α -0.18
300 K: E +5.7, F +3.8, S 0.074, C 0.093, lowest 33%, α -0.22; 5.8% rests on samples worth 26 independent ones
450 K: E +6.8, F +2.6, S 0.109, C 0.075, lowest 12%, α -0.25; 19% rests on samples worth 52 independent ones
600 K: E +7.6, F +1.0, S 0.128, C 0.062, lowest 5.6%, α -0.26; 30% rests on samples worth 85 independent ones
750 K: E +8.4, F -0.7, S 0.141, C 0.055, lowest 3.0%, α -0.27; 39% rests on samples worth 123 independent ones
900 K: E +9.1, F -2.6, S 0.151, C 0.051, lowest 1.9%, α -0.27; 47% rests on samples worth 161 independent ones
1050 K: E +9.7, F -4.6, S 0.158, C 0.048, lowest 1.2%, α -0.28; 52% rests on samples worth 197 independent ones
1200 K: E +10.3, F -6.7, S 0.165, C 0.046, lowest 0.9%, α -0.28; 57% rests on samples worth 229 independent ones
1500 K: E +11.5, F -11.1, S 0.174, C 0.042, lowest 0.5%, α -0.27; 65% rests on samples worth 280 independent ones
1800 K: E +12.5, F -15.7, S 0.182, C 0.038, lowest 0.3%, α -0.26; 70% rests on samples worth 313 independent ones

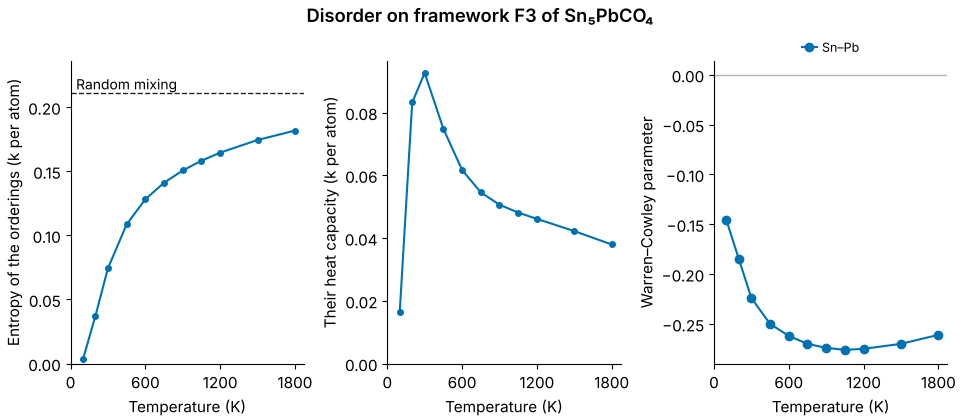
The orderings of framework F3 in equilibrium, without vibrations. Their entropy is 0.074 k per atom at 300 K and 0.151 at 900 K, against 0.211 for random mixing. A negative Warren–Cowley parameter means that unlike neighbours are commoner than by chance.

The lowest ordering of F3:
P1; a 7.790, b 8.376, c 14.392, α 96.9, β 99.9, γ 92.0
Sn 0.410 0.747 0.655
Sn 0.794 0.175 0.147
Sn 0.323 0.120 0.168
Sn 0.032 0.545 0.861
Sn 0.563 0.566 0.864
Sn 0.132 0.352 0.365
Sn 0.690 0.904 0.563
Sn 0.410 0.140 0.456
Sn 0.135 0.967 0.562
Sn 0.567 0.424 0.369
Sn 0.034 0.583 0.168
Sn 0.568 0.495 0.133
Sn 0.767 0.933 0.867
Sn 0.250 0.041 0.878
Sn 0.847 0.194 0.453
Sn 0.978 0.689 0.649
Sn 0.905 0.635 0.435
Sn 0.340 0.687 0.441
Sn 0.643 0.464 0.582
Sn 0.193 0.411 0.579
Pb 0.065 0.933 0.342
Pb 0.616 0.874 0.343
Pb 0.473 0.172 0.677
Pb 0.924 0.203 0.681
C 0.714 0.313 0.949
C 0.754 0.785 0.039
C 0.229 0.830 0.020
C 0.136 0.349 0.022
O 0.995 0.011 0.837
O 0.625 0.426 0.987
O 0.597 0.756 0.993
O 0.195 0.759 0.933
O 0.802 0.710 0.112
O 0.774 0.199 0.993
O 0.808 0.666 0.859
O 0.532 0.233 0.130
O 0.041 0.474 0.013
O 0.263 0.988 0.024
O 0.208 0.291 0.955
O 0.733 0.327 0.865
O 0.153 0.298 0.104
O 0.236 0.768 0.094
O 0.859 0.888 0.017
O 0.822 0.424 0.172
Sn has 0 to 4 O at 1.98–2.44 Å; Pb has 0 to 2 O at 2.90–3.32 Å; C–O contacts of 1.23–1.34 Å.
Volume 20.84 Å³/atom. Energy +4.4 meV/atom.

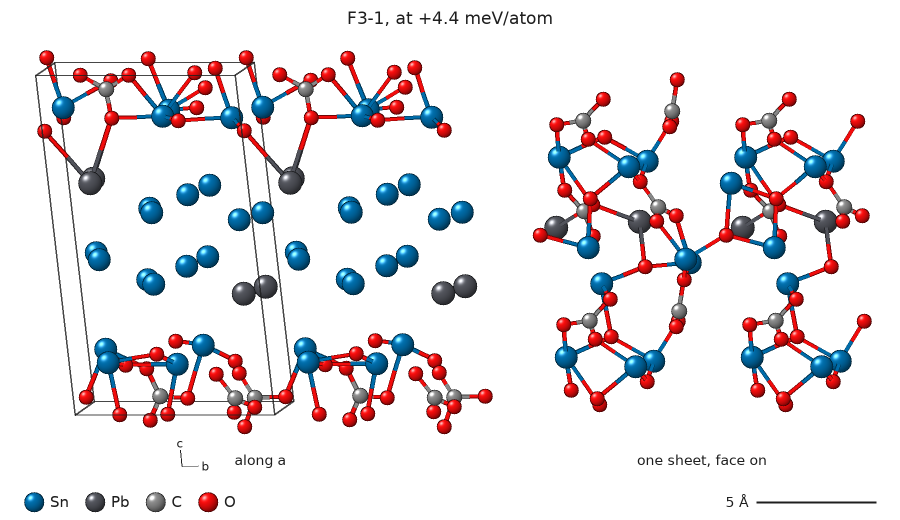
F3-1, at +4.4 meV/atom, seen along a (left) and as one sheet, face on (right), with its conventional cell outlined.

The special quasirandom structure of F3, relaxed:
P1; a 7.849, b 8.359, c 14.345, α 97.0, β 100.9, γ 92.4
Sn 0.055 0.935 0.354
Sn 0.416 0.750 0.659
Sn 0.321 0.122 0.168
Sn 0.026 0.544 0.858
Sn 0.563 0.556 0.862
Sn 0.145 0.352 0.365
Sn 0.698 0.894 0.565
Sn 0.418 0.125 0.446
Sn 0.622 0.856 0.348
Sn 0.495 0.178 0.662
Sn 0.553 0.442 0.366
Sn 0.907 0.174 0.714
Sn 0.571 0.486 0.134
Sn 0.756 0.929 0.870
Sn 0.246 0.047 0.877
Sn 0.982 0.668 0.649
Sn 0.911 0.629 0.434
Sn 0.332 0.697 0.444
Sn 0.634 0.473 0.581
Sn 0.204 0.407 0.580
Pb 0.811 0.166 0.157
Pb 0.131 0.985 0.577
Pb 0.047 0.595 0.179
Pb 0.842 0.203 0.456
C 0.723 0.310 0.948
C 0.747 0.787 0.040
C 0.223 0.833 0.015
C 0.138 0.352 0.019
O 0.979 0.027 0.830
O 0.637 0.423 0.987
O 0.594 0.754 0.987
O 0.180 0.767 0.926
O 0.789 0.720 0.116
O 0.781 0.194 0.990
O 0.804 0.666 0.858
O 0.533 0.225 0.132
O 0.043 0.474 0.006
O 0.249 0.994 0.021
O 0.212 0.292 0.953
O 0.739 0.327 0.862
O 0.156 0.304 0.102
O 0.243 0.767 0.087
O 0.855 0.889 0.018
O 0.822 0.430 0.183
Sn has 0 to 4 O at 2.02–3.21 Å (uncounted ones from 2.58, among them C); Pb has 0 or 3 O at 2.19–2.56 Å; C–O contacts of 1.22–1.34 Å.
Volume 20.81 Å³/atom. Energy +31.9 meV/atom.

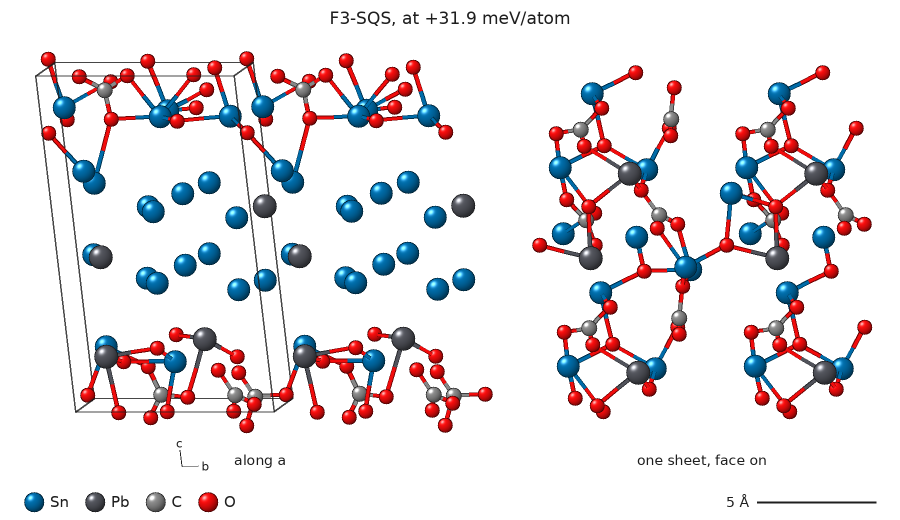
F3-SQS, at +31.9 meV/atom, seen along a (left) and as one sheet, face on (right), with its conventional cell outlined.

## Competing phases

60 phases of these elements were relaxed in the same potential. They are known or predicted structures, some with an element swapped. The lowest mixture of them with the composition Sn5PbCO4, by shares of the atoms, with formation energies in eV per atom:
0.0909 of Pb (Fm-3m), 0.0000
0.5455 of SnO2 (P42/mnm), -1.9610
0.0909 of C (P63/mmc), 0.0000
0.2727 of Sn (Fd-3m), 0.0000
The mixture's formation energy is -1.0696 and that of the lowest state of Sn5PbCO4 is -0.8200 eV per atom, so the crystal lies 249.7 meV/atom above the mixture at 0 K, without zero-point energy. At 0 K in this potential, Sn5PbCO4 is unstable against decomposition into Pb, SnO2, C and Sn. A competing phase that the list lacks would raise that height.

Other phases, with the space group that each started in, its formation energy in eV per atom and its height in meV per atom above that mixture's plane:
C (R-3m) 0.000, 0
C (Fmmm) 0.002, +2
Pb (P63/mmc) 0.005, +5
Pb (P63/mmc) 0.009, +9
SnO2 (Pbcn) -1.950, +11
SnPb8 (I4/mmm) 0.018, +18
Sn2Pb13 (P-1) 0.021, +21
SnPb7 (Fm-3m) 0.021, +21
SnPb5 (Cmmm) 0.027, +27
SnPb4 (R-3m) 0.027, +27
Sn5O6 (P21/c) -1.571, +33
Sn (I41/amd) 0.037, +36
SnO (P4/nmm) -1.431, +40
SnO (Cmce) -1.431, +40
Sn3O4 (P42/mbc) -1.638, +43
Sn3O4 (Pbam) -1.638, +43
SnO (Pca21) -1.421, +49
Sn (Pm-3n) 0.063, +63
Sn2O3 (R-3) -1.689, +76
Sn (I4/mmm) 0.085, +86
SnPbO3 (R-3) -1.596, +168
SnPbO2 (P4mm) -1.281, +190
SnPb2O4 (P42/mbc) -1.485, +196
SnPbO3 (Pbam) -1.563, +202
Pb2CO4 (P212121) -1.362, +319
PbCO3 (Pnma) -1.438, +327
PbCO3 (P21/c) -1.438, +327
Pb3CO5 (Pnma) -1.296, +338
PbO (Pbcm) -1.102, +369
PbO (P4/nmm) -1.102, +369
PbO (Pca21) -1.099, +372
PbO (Pbcm) -1.098, +373
PbC2O4 (P-1) -1.258, +423
Sn2Pb2O7 (Fd-3m) -1.402, +470
CO2 (Pa-3) -1.439, +522
CO2 (Cmce) -1.431, +530
CO2 (P42/mnm) -1.430, +531
SnPbO4 (Cmmm) -1.413, +548
Pb5O6 (P21/c) -1.023, +581
Pb3O4 (P42/mbc) -1.050, +630
Pb3O4 (Pbam) -1.050, +630
Pb3O4 (Pbam) -1.021, +660
Pb2O3 (P21/c) -1.003, +762
Pb2O3 (P21/m) -0.981, +784
Pb3O5 (Cmce) -0.904, +934
PbO2 (Pbcn) -0.898, +1063
PbO2 (P42/mnm) -0.896, +1064
O2 (C2/m) 0.000, +2942
O2 (P41212) 0.003, +2944

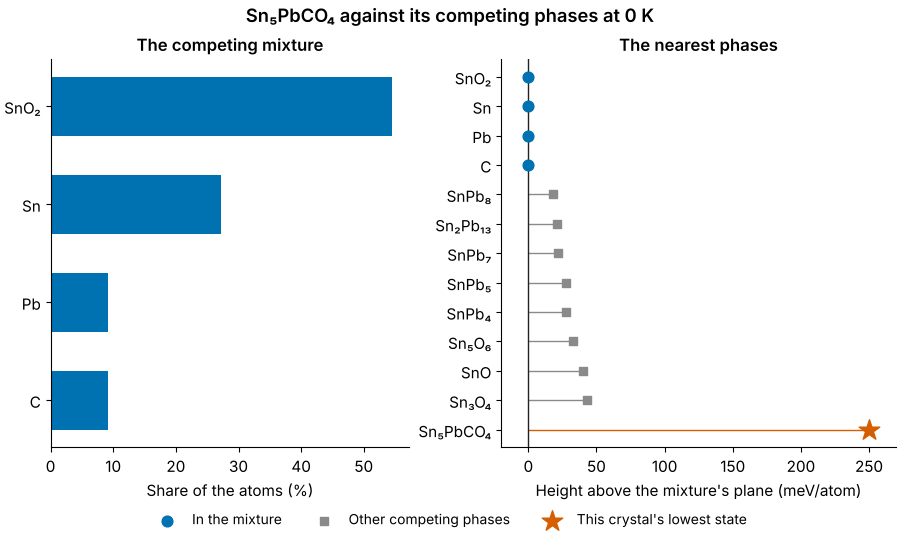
At 0 K the lowest state of Sn5PbCO4 lies 249.7 meV/atom above the lowest mixture of the competing phases that were tried, which by shares of the atoms is 55% SnO2, 27% Sn, 9.1% Pb and 9.1% C. On the right, the lowest form of each nearby phase is set against a plane through the mixture's energies.

## The polymorphs against temperature

A polymorph is one ordered structure, or one framework with all its orderings, and states of nearly the same structure count as one. Its free energy is its static energy, with the free energy of its own orderings if it has any, plus harmonic vibrations, which for a framework are interpolated between those of up to three orderings. The symmetry copies of a framework's lowest ordering don't count as entropy in it, though some may remain where its symmetry wasn't found. Polymorphs don't mix: at each temperature the crystal takes the one of lowest free energy. The harmonic estimate flatters floppy frameworks, above all when hot, and knows nothing of melting. Orderings are worked out for only a few frameworks at most, so any other polymorph has no entropy of mixing, and its free energy is an upper bound.

The polymorphs in order of free energy at 300 K, with the space group (at a tolerance of its own, so it can differ from the other tables') and the volume in Å³/atom of the lowest state, and the energy in meV per atom above the products: static, and then the free energy at 100, 300, 600 and 900 K:
S219, P1, 23.27: +257.1; +241.6, +218.0, +177.9, +148.9 (soft modes, so its free energy is rough)
S140, P1, 23.14: +256.0; +241.1, +218.5, +180.1, +152.6 (its lowest state is S133; soft modes, so its free energy is rough)
S252, Pc, 23.30: +257.5; +242.1, +218.8, +179.2, +150.6 (soft modes, so its free energy is rough)
S258, P1, 23.29: +257.5; +242.2, +218.8, +179.3, +150.6 (soft modes, so its free energy is rough)
S363, Pc, 23.39: +258.7; +243.0, +218.9, +178.3, +148.6 (soft modes, so its free energy is rough)
S291, P1, 23.28: +257.9; +242.6, +219.4, +179.9, +151.4 (soft modes, so its free energy is rough)
S299, Pc, 22.74: +258.0; +242.3, +219.4, +180.3, +152.0 (soft modes, so its free energy is rough)
S274, Cc, 22.74: +257.7; +242.2, +220.0, +181.8, +154.4 (soft modes, so its free energy is rough)
S370, P1, 22.85: +258.8; +243.0, +220.1, +180.8, +152.4 (soft modes, so its free energy is rough)
S368, P1, 22.84: +258.8; +243.0, +220.1, +181.0, +152.8 (soft modes, so its free energy is rough)
S391, P1, 23.33: +259.1; +243.7, +220.2, +180.3, +151.4 (soft modes, so its free energy is rough)
S298, Cc, 22.77: +258.0; +242.5, +220.2, +181.9, +154.5 (soft modes, so its free energy is rough)
S323, Pc, 22.83: +258.2; +242.7, +220.3, +181.9, +154.3 (soft modes, so its free energy is rough)
S350, Pc, 22.86: +258.5; +243.0, +220.4, +181.9, +154.2 (soft modes, so its free energy is rough)
S435, P1, 22.90: +259.6; +243.9, +221.1, +182.1, +153.9 (soft modes, so its free energy is rough)
S532, P1, 21.69: +261.4; +246.0, +222.3, +182.3, +153.2 (soft modes, so its free energy is rough)
F1, P1, 20.94: +249.7; +239.7, +222.4, +191.9, +171.8 (orderings of one framework)
F2, P1, 20.98: +252.4; +242.6, +225.3, +195.9, +177.1 (orderings of one framework)
S585, Pc, 21.98: +264.5; +248.0, +226.4, +188.6, +161.4 (soft modes, so its free energy is rough)
F3, P1, 20.84: +254.1; +244.4, +227.4, +197.6, +178.3 (orderings of one framework)
S48, P1, 21.04: +254.1; +244.3, +227.8, +200.6, +184.9
S52, P1, 20.85: +254.2; +244.7, +228.1, +201.0, +185.4
S105, P1, 21.20: +254.9; +245.2, +228.5, +200.8, +184.7 (its lowest state is S75; vibrations borrowed from the most alike state)

Would Sn5PbCO4 split into other compounds? At each temperature in K, its lowest polymorph, that polymorph's free energy in meV per atom above the products', so that it splits where this is positive, and the reaction:
0 (static): S1, +249.7; Sn5PbCO4 → Pb + 2 SnO2 + C + 3 Sn
100: F1, +239.7; Sn5PbCO4 → Pb + 2 SnO2 + C + 3 Sn
200: S219, +230.7; Sn5PbCO4 → Pb + 2 SnO2 + C + 3 Sn
300: S219, +218.0; Sn5PbCO4 → Pb + 2 SnO2 + C + 3 Sn
450: S219, +198.0; Sn5PbCO4 → Pb + 2 SnO2 + C + 3 Sn
600: S219, +177.9; 4 Sn5PbCO4 → 8 SnO2 + 4 C + 11 Sn + SnPb4
750: S219, +162.4; 4 Sn5PbCO4 → 4 C + 3 Sn + SnPb4 + 16 SnO
900: S363, +148.6; 4 Sn5PbCO4 → 4 C + 3 Sn + SnPb4 + 16 SnO

In this potential, at 100, 200, 300 and 450 K Sn5PbCO4 is unstable, and would split into C, Pb, Sn and SnO2; at 600 K it is unstable, and would split into C, Sn, SnO2 and SnPb4; at 750 and 900 K it is unstable, and would split into C, Sn, SnO and SnPb4. The products are the lowest mixture of the competing phases at each temperature, as ordered harmonic solids or ideal gases at 1 bar. There are no liquids, so a temperature at which a gas appears is rough. They form no solid solutions, which flatters a hot crystal. Nothing here says how fast it would split.

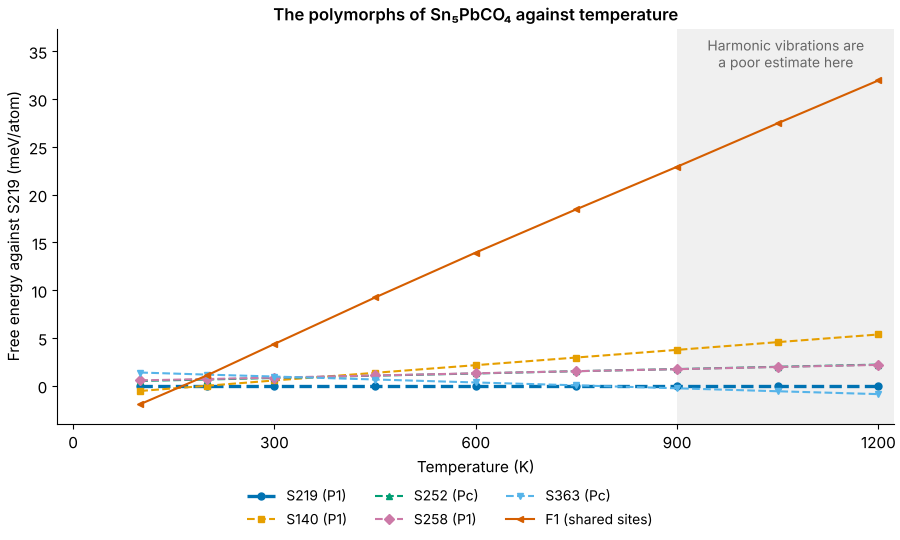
The free energies of the 6 polymorphs that come nearest to the lowest at some temperature up to 900 K, each with harmonic vibrations and any orderings of its own. The lowest is F1 at 100 K, S219 from 200 to 750 K and S363 at 900 K. The next is S140 at 300 K, 0.6 meV/atom higher, and S219 at 900 K, 0.3 meV/atom higher. Dashed lines are rough: S219, S140, S252, S258 and S363 owe much to soft modes, where the harmonic estimate is poor.

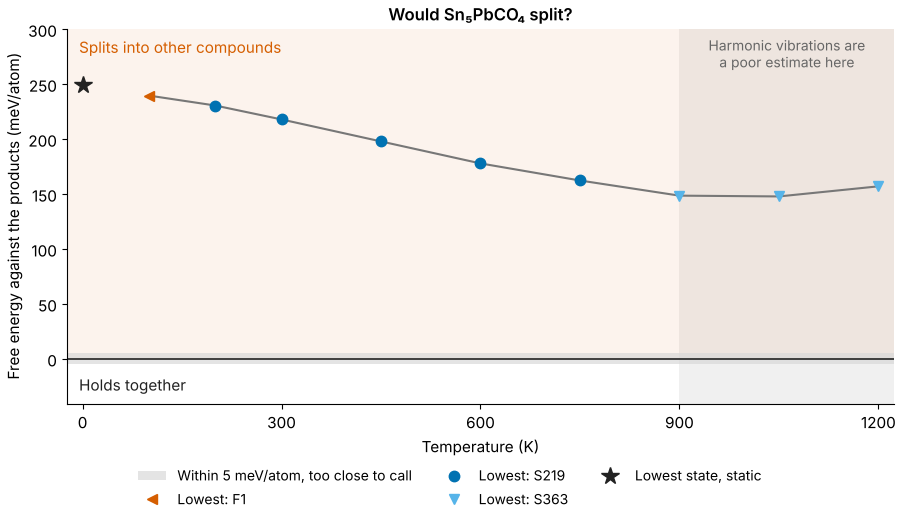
The free energy of the lowest polymorph against the lowest products at each temperature, in the learned potential with harmonic vibrations on both sides. It lies at +218.0 meV/atom at 300 K and +148.6 at 900 K. S219 and S363 owe much to soft modes, where the harmonic estimate is poor. The products are C, Pb, Sn and SnO2 at 300 K, and C, Sn, SnO and SnPb4 at 900 K. By 1200 K they are Sn, SnO, SnPb4 and CO2 gas. They form no solid solutions, and nothing is allowed to melt.
